# The orderings of KRbTlP3O9 on framework F2

The nominal charges in KRbTlP3O9 are K +1, Rb +1, Tl +1, P +5 and O -2. This lists ways in which its elements can be arranged on one framework, each relaxed, atoms and cell together. These energies come from a learned interatomic potential, not from DFT, and are for static structures at zero pressure.

Framework F2 was taken from state S1065. In its cell of 60 atoms, K, Rb and Tl share sites, which gives 34650 arrangements. With the shared sites taken as alike it has space group P212121, and 3 symmetry operations map the cell on itself. 1938 distinct ones were relaxed. A lattice cluster expansion proposed most of them, by importance sampling, but every energy is the potential's own.

The mean cell, in Å and degrees: a 7.506, b 10.428, c 12.691, α 105.3, β 100.5, γ 93.0
Its other atoms, in fractional coordinates:
P 0.332 0.493 0.570
P 0.332 0.672 0.430
P 0.455 0.113 0.930
P 0.545 0.387 0.069
P 0.000 0.157 0.570
P 0.999 0.339 0.431
P 0.119 0.781 0.930
P 0.212 0.055 0.069
P 0.666 0.825 0.569
P 0.666 0.006 0.430
P 0.787 0.448 0.930
P 0.878 0.721 0.070
O 0.684 0.447 0.172
O 0.420 0.156 0.826
O 0.299 0.559 0.327
O 0.261 0.503 0.673
O 0.261 0.103 0.966
O 0.572 0.231 0.033
O 0.216 0.374 0.468
O 0.282 0.624 0.533
O 0.907 0.461 0.433
O 0.548 0.992 0.934
O 0.683 0.741 0.067
O 0.525 0.471 0.568
O 0.351 0.114 0.172
O 0.082 0.825 0.827
O 0.966 0.226 0.328
O 0.929 0.166 0.673
O 0.927 0.770 0.967
O 0.237 0.898 0.033
O 0.883 0.041 0.467
O 0.950 0.290 0.534
O 0.575 0.129 0.433
O 0.212 0.660 0.932
O 0.350 0.407 0.066
O 0.193 0.136 0.567
O 0.016 0.780 0.173
O 0.751 0.492 0.827
O 0.633 0.893 0.327
O 0.596 0.835 0.673
O 0.594 0.436 0.966
O 0.904 0.564 0.033
O 0.549 0.707 0.467
O 0.616 0.957 0.533
O 0.241 0.795 0.432
O 0.879 0.326 0.932
O 0.017 0.075 0.067
O 0.859 0.803 0.567
The shared sites:
1 0.225 0.913 0.659
2 0.870 0.681 0.341
3 0.521 0.712 0.841
4 0.045 0.358 0.160
5 0.891 0.580 0.660
6 0.537 0.348 0.341
7 0.189 0.377 0.840
8 0.714 0.024 0.158
9 0.558 0.247 0.659
10 0.204 0.015 0.340
11 0.855 0.045 0.840
12 0.379 0.692 0.159

Each line gives the elements on the shared sites in that order, the space group before relaxing if it isn't P1, the number of arrangements that symmetry makes the same as this one, the relaxed volume in Å³/atom, and the energy in meV per atom above the lowest state of KRbTlP3O9 that the search found. These are the 100 lowest of the 1938, in no order.

Tl K Rb K Tl Rb Rb K Rb Tl Tl K, ×3, 15.61, +2.1
K Rb K Tl K Rb Rb Tl Tl K Rb Tl, ×3, 15.61, +2.1
Tl K Rb K Rb Tl Tl Rb Rb K Tl K, ×3, 15.61, +1.9
K Tl K Tl Tl K Tl K Rb Rb Rb Rb, ×3, 15.59, +2.0
K Rb Tl Tl Tl K Rb K Rb Tl K Rb, ×3, 15.59, +1.9
Rb Tl K Tl Rb K Tl K Tl K Rb Rb, ×3, 15.59, +1.9
Tl K Tl K Tl K Rb Rb K Rb Rb Tl, ×3, 15.59, +2.0
Tl K Rb K Tl Tl Rb Rb Rb K Tl K, ×3, 15.61, +1.9
Tl Rb Rb Tl K Rb Tl K Tl K Rb K, ×3, 15.60, +1.9
Tl K Rb Tl K Rb K Tl K Rb Tl Rb, ×3, 15.60, +2.0
Tl K Rb Tl Rb Rb K Tl Rb K Tl K, ×3, 15.61, +2.1
K Tl K Tl K Rb K Rb Tl Rb Rb Tl, ×3, 15.60, +2.0
Rb K Rb K Rb Rb Tl Tl Tl K Tl K, ×3, 15.60, +1.9
Tl Rb Rb K Rb K Tl Tl Rb K Tl K, ×3, 15.61, +2.1
Tl K Rb Tl Rb Rb Tl K Tl K Rb K, ×3, 15.61, +2.0
Tl K Tl K Rb Rb Rb Tl Rb K Tl K, ×3, 15.60, +1.9
Rb K Rb K Tl Rb Rb Tl Tl K Tl K, ×3, 15.60, +1.8
K Rb Rb Rb Rb Tl K Tl Tl K Tl K, ×3, 15.59, +2.1
Tl K Tl K Rb Rb Rb Tl Tl K Rb K, ×3, 15.60, +2.1
Rb Tl K K Tl K Tl K Rb Rb Rb Tl, ×3, 15.59, +2.0
K Rb K Tl K Tl K Rb Tl Tl Rb Rb, ×3, 15.61, +2.1
Tl K Rb K Tl Rb Rb Rb Tl K Tl K, ×3, 15.61, +2.0
Tl Tl Rb Tl Tl K Rb K K Rb K Rb, ×3, 15.59, +2.1
Tl K Rb K K Rb Rb Tl Rb Tl Tl K, ×3, 15.59, +1.8
Tl K Tl K Tl K Rb K Rb Rb Tl Rb, ×3, 15.60, +1.9
K Rb Tl Tl Tl K Rb K Rb K Tl Rb, ×3, 15.60, +2.0
Tl K Rb Rb Rb Tl K Rb K Tl K Tl, ×3, 15.60, +2.1
Tl K Rb Tl Rb Tl Tl K Rb K Rb K, ×3, 15.60, +2.0
Tl K Rb K Rb Rb K Tl Rb Tl Tl K, ×3, 15.60, +2.0
Rb K Rb K Tl Tl Rb Tl Rb K Tl K, ×3, 15.60, +2.0
Tl K Rb K Tl Rb Rb Tl Tl K Rb K, ×3, 15.61, +1.9
Tl K Rb K Rb Rb Tl Tl Rb Tl K K, ×3, 15.60, +2.0
Tl Rb Rb K K Rb Tl Tl Tl K Rb K, ×3, 15.60, +1.9
Rb Tl Tl Tl Rb K K K Tl K Rb Rb, ×3, 15.60, +2.0
Tl K Rb Rb Rb Rb Tl Tl Tl K K K, ×3, 15.60, +2.1
Tl K Rb K Rb Rb Tl Tl Tl K Rb K, ×3, 15.60, +1.8
Tl K Rb K Tl Rb Rb Tl Rb Tl K K, ×3, 15.59, +1.8
K Rb K Tl Tl K Rb Tl K Rb Rb Tl, ×3, 15.61, +2.1
K Tl K Rb Tl Rb Rb Tl K Rb K Tl, ×3, 15.61, +2.0
K Rb K Tl Tl Tl Rb Tl K Rb K Rb, ×3, 15.60, +2.0
Rb K Rb Tl Rb Tl Tl K Tl K Rb K, ×3, 15.60, +2.1
K Rb Tl Tl Rb Tl K Rb K Tl K Rb, ×3, 15.61, +1.9
Tl K Rb K K Rb Rb Tl Tl K Tl Rb, ×3, 15.60, +2.1
Tl K Rb K Rb Tl Tl Tl Rb K Rb K, ×3, 15.61, +2.1
K Rb K Tl Tl Rb Rb Tl K Tl K Rb, ×3, 15.61, +1.9
K Tl K K Tl Rb Rb Tl Tl K Rb Rb, ×3, 15.60, +2.0
Tl K Rb K Rb Rb Tl Tl Rb K Tl K, ×3, 15.60, +1.7
Rb Tl K Rb K Rb K Tl K Rb Tl Tl, ×3, 15.61, +2.0
Rb K Tl K Rb Rb Rb Tl Tl K Tl K, ×3, 15.60, +1.9
Tl K Rb K Tl Rb Rb Tl Rb K Tl K, ×3, 15.60, +1.6
K Tl K Rb K Rb K Tl Rb Tl Rb Tl, ×3, 15.61, +2.1
Tl Rb Rb K K Rb Tl Tl Rb K Tl K, ×3, 15.60, +2.0
Tl K Rb K Rb Tl Rb Tl K Rb Tl K, ×3, 15.59, +2.0
K Tl Tl Rb Rb K K K Tl Rb Rb Tl, ×3, 15.60, +2.1
Tl K Tl Rb Rb Rb Rb Tl K Tl K K, ×3, 15.59, +2.0
Rb K K K Tl Rb Rb Tl Tl K Tl Rb, ×3, 15.60, +2.0
Rb K Tl Tl Rb K K K Tl Rb Rb Tl, ×3, 15.61, +2.0
Rb K Rb K Tl Rb Tl Tl Rb K Tl K, ×3, 15.60, +1.9
K Rb K Tl K Rb K Rb Tl Tl Rb Tl, ×3, 15.60, +2.0
K Tl Tl Rb Tl K Rb K K Rb Rb Tl, ×3, 15.59, +1.9
Tl K Rb K Rb K Tl Rb Rb Tl Tl K, ×3, 15.61, +2.0
Tl K Rb Rb K Rb Tl Tl Tl K Rb K, ×3, 15.59, +1.8
Tl K Rb Rb K Tl K Rb Rb Tl Tl K, ×3, 15.60, +2.1
Tl K Tl K Rb Tl Rb K K Rb Tl Rb, ×3, 15.59, +2.0
Rb Tl Rb Rb K Rb Tl Tl Tl K K K, ×3, 15.59, +2.0
K Rb K Tl Rb Rb Tl Tl Tl K Rb K, ×3, 15.60, +2.0
K Rb K Tl Rb K Tl Rb Tl K Rb Tl, ×3, 15.60, +2.1
K Tl Tl Rb Rb K Tl K Tl K Rb Rb, ×3, 15.60, +2.1
Tl K Rb Rb K Rb Tl Tl Rb K Tl K, ×3, 15.59, +1.7
Tl K Tl K Rb K Rb Rb K Rb Tl Tl, ×3, 15.59, +1.8
Tl Tl Rb Rb K Tl K Rb K Rb K Tl, ×3, 15.61, +2.0
K Rb K Rb Rb Tl Tl Tl Tl K Rb K, ×3, 15.59, +1.9
Rb Tl K Tl K Rb Tl Tl K Rb K Rb, ×3, 15.60, +2.1
K Tl K K Tl Rb Rb Rb Tl K Rb Tl, ×3, 15.59, +2.1
K Rb K Rb Rb Rb Tl Tl Tl K Tl K, ×3, 15.59, +2.0
Tl K Rb K Tl Rb Tl Rb Rb K Tl K, ×3, 15.60, +2.0
Tl Rb Rb Tl Tl K Rb Tl K Rb K K, ×3, 15.60, +2.1
K Rb K Rb Rb Tl K Tl Tl K Tl Rb, ×3, 15.59, +2.1
Tl K Rb Rb Rb K Tl Tl Rb K Tl K, ×3, 15.61, +1.9
K Tl Rb K Tl K Rb K Tl Rb Rb Tl, ×3, 15.59, +2.1
Tl K Rb K Rb Tl Rb Tl Rb K Tl K, ×3, 15.60, +1.9
Tl K Rb K Rb Rb Tl Tl K Rb Tl K, ×3, 15.59, +2.0
Tl K Rb K K Rb Tl Tl Rb K Tl Rb, ×3, 15.61, +2.0
Tl K Tl K Tl Rb Rb Rb Rb K Tl K, ×3, 15.60, +2.1
Tl K Rb K K Rb Rb Tl Rb K Tl Tl, ×3, 15.60, +2.0
Tl K Rb K Tl Rb Tl Tl Rb K Rb K, ×3, 15.61, +2.0
Rb Tl Rb Rb K Rb K Tl Tl K Tl K, ×3, 15.59, +2.1
K Rb Tl Tl Rb Rb Tl K Tl K Rb K, ×3, 15.60, +2.0
K Rb Tl Tl Tl K Tl Rb Rb K Rb K, ×3, 15.60, +2.1
K Rb Tl Tl Rb K K K Tl Rb Rb Tl, ×3, 15.60, +1.9
Tl K K K Tl Rb Rb Tl Rb K Tl Rb, ×3, 15.61, +2.0
Rb K Tl K Tl Rb Rb Tl Rb K Tl K, ×3, 15.61, +1.9
Tl K Rb K Rb Rb Rb Tl Tl K Tl K, ×3, 15.60, +1.7
Tl Rb Rb K K Rb Rb Tl Tl K Tl K, ×3, 15.59, +2.0
Rb K Tl K Rb Rb Tl Tl Rb K Tl K, ×3, 15.61, +2.0
Tl Tl Tl K Tl K Rb K K Rb Rb Rb, ×3, 15.60, +2.0
K Rb Rb Tl Tl Rb Rb Tl K Tl K K, ×3, 15.60, +2.0
Tl K Rb Rb K Rb K Rb K Tl Tl Tl, ×3, 15.59, +1.9
Tl K Rb Rb Rb K Tl Tl Tl K Rb K, ×3, 15.61, +2.1
Rb Rb K Tl K Tl K Tl Tl K Rb Rb, ×3, 15.60, +2.1

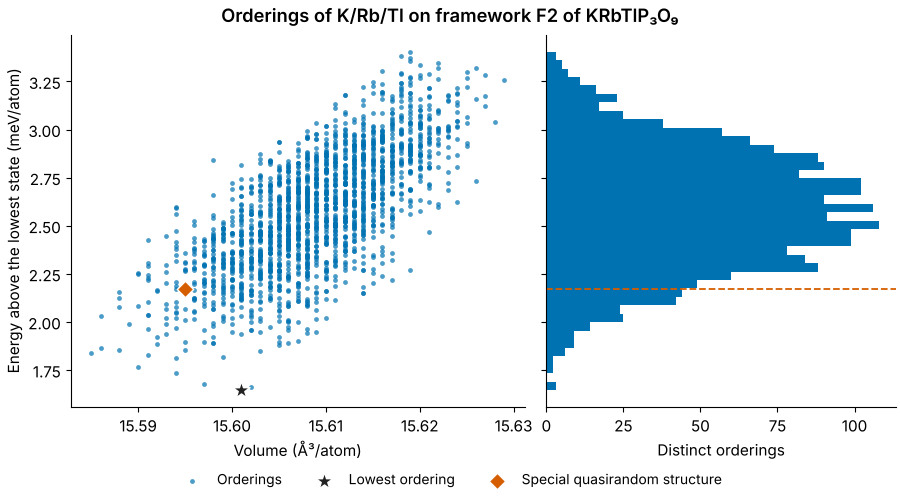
A sample of 1,938 orderings of K/Rb/Tl in the 60-atom cell of framework F2, weighted towards low energies, lies from +1.6 to +3.4 meV/atom once relaxed. The special quasirandom structure lies at +2.2.
